# Raman spectra of a single crystal: LiGaPdI4, polymorph S1

The nominal charges in LiGaPdI4 are Li +1, Ga +1, Pd +2 and I -1.

The modes are from r²SCAN+rVV10, and the response to a field from r²SCAN, in our DFT code.

A single crystal shows a mode's Raman tensor entry by entry. With the laser polarised along i and the analyser along j, a line's area goes as the square of the entry ij, summed over a degenerate mode's partners, times (ν₀ − ν)⁴ (n + 1)/ν, as in a powder. So turning the crystal sorts the lines by symmetry. The tensors are those calculated for the Raman spectrum, in the Cartesian axes of the relaxed cell, and are printed in its log.

The largest area is that of the mode at 74 cm⁻¹ (A1) in the geometry zz, where the squared entry is 122.2165 Å⁴/amu. With that as 100, at 532 nm and 300 K, the areas are:

| cm⁻¹ | Symmetry | xx | yy | zz | yz | xz | xy |
| --- | --- | --- | --- | --- | --- | --- | --- |
| 29.9 | B2 | 0.0 | 0.0 | 0.0 | 0.0 | 0.0 | 0.4 |
| 35.8 | E | 0.0 | 0.0 | 0.0 | 0.2 | 0.2 | 0.0 |
| 39.9 | B1 | 0.1 | 0.1 | 0.0 | 0.0 | 0.0 | 0.0 |
| 41.0 | A1 | 7.4 | 7.4 | 5.6 | 0.0 | 0.0 | 0.0 |
| 45.2 | E | 0.0 | 0.0 | 0.0 | 0.8 | 0.8 | 0.0 |
| 49.6 | B2 | 0.0 | 0.0 | 0.0 | 0.0 | 0.0 | 1.0 |
| 52.8 | E | 0.0 | 0.0 | 0.0 | 1.1 | 1.1 | 0.0 |
| 55.0 | B1 | 8.4 | 8.4 | 0.0 | 0.0 | 0.0 | 0.0 |
| 55.8 | E | 0.0 | 0.0 | 0.0 | 2.6 | 2.6 | 0.0 |
| 57.4 | B1 | 2.0 | 2.0 | 0.0 | 0.0 | 0.0 | 0.0 |
| 58.1 | A1 | 7.7 | 7.7 | 37.8 | 0.0 | 0.0 | 0.0 |
| 59.9 | E | 0.0 | 0.0 | 0.0 | 0.4 | 0.4 | 0.0 |
| 63.2 | B2 | 0.0 | 0.0 | 0.0 | 0.0 | 0.0 | 0.3 |
| 65.8 | E | 0.0 | 0.0 | 0.0 | 0.1 | 0.1 | 0.0 |
| 68.6 | E | 0.0 | 0.0 | 0.0 | 2.8 | 2.8 | 0.0 |
| 69.0 | B2 | 0.0 | 0.0 | 0.0 | 0.0 | 0.0 | 0.1 |
| 70.8 | B1 | 19.9 | 19.9 | 0.0 | 0.0 | 0.0 | 0.0 |
| 73.9 | A1 | 5.0 | 5.0 | 100.0 | 0.0 | 0.0 | 0.0 |
| 77.5 | E | 0.0 | 0.0 | 0.0 | 0.0 | 0.0 | 0.0 |
| 81.3 | E | 0.0 | 0.0 | 0.0 | 0.2 | 0.2 | 0.0 |
| 83.1 | B1 | 2.0 | 2.0 | 0.0 | 0.0 | 0.0 | 0.0 |
| 83.6 | A1 | 0.9 | 0.9 | 8.1 | 0.0 | 0.0 | 0.0 |
| 84.9 | B2 | 0.0 | 0.0 | 0.0 | 0.0 | 0.0 | 0.0 |
| 84.9 | E | 0.0 | 0.0 | 0.0 | 2.3 | 2.3 | 0.0 |
| 85.1 | B1 | 11.0 | 11.0 | 0.0 | 0.0 | 0.0 | 0.0 |
| 89.4 | B2 | 0.0 | 0.0 | 0.0 | 0.0 | 0.0 | 0.0 |
| 96.2 | A1 | 1.5 | 1.5 | 4.0 | 0.0 | 0.0 | 0.0 |
| 102.0 | E | 0.0 | 0.0 | 0.0 | 0.3 | 0.3 | 0.0 |
| 114.5 | E | 0.0 | 0.0 | 0.0 | 1.1 | 1.1 | 0.0 |
| 117.5 | B2 | 0.0 | 0.0 | 0.0 | 0.0 | 0.0 | 0.3 |
| 129.7 | A1 | 0.0 | 0.0 | 0.2 | 0.0 | 0.0 | 0.0 |
| 135.0 | B1 | 0.7 | 0.7 | 0.0 | 0.0 | 0.0 | 0.0 |
| 137.6 | E | 0.0 | 0.0 | 0.0 | 0.8 | 0.8 | 0.0 |
| 138.3 | A1 | 37.1 | 37.1 | 15.0 | 0.0 | 0.0 | 0.0 |
| 156.3 | B2 | 0.0 | 0.0 | 0.0 | 0.0 | 0.0 | 0.2 |
| 161.0 | E | 0.0 | 0.0 | 0.0 | 0.1 | 0.1 | 0.0 |
| 164.3 | B2 | 0.0 | 0.0 | 0.0 | 0.0 | 0.0 | 0.0 |
| 170.4 | E | 0.0 | 0.0 | 0.0 | 0.0 | 0.0 | 0.0 |
| 171.3 | B1 | 4.2 | 4.2 | 0.0 | 0.0 | 0.0 | 0.0 |
| 174.2 | E | 0.0 | 0.0 | 0.0 | 0.8 | 0.8 | 0.0 |
| 176.7 | B2 | 0.0 | 0.0 | 0.0 | 0.0 | 0.0 | 0.1 |
| 180.7 | E | 0.0 | 0.0 | 0.0 | 0.1 | 0.1 | 0.0 |
| 212.3 | E | 0.0 | 0.0 | 0.0 | 0.1 | 0.1 | 0.0 |
| 213.1 | A1 | 0.5 | 0.5 | 0.9 | 0.0 | 0.0 | 0.0 |
| 213.9 | B1 | 0.3 | 0.3 | 0.0 | 0.0 | 0.0 | 0.0 |
| 219.2 | E | 0.0 | 0.0 | 0.0 | 0.5 | 0.5 | 0.0 |
| 235.5 | B2 | 0.0 | 0.0 | 0.0 | 0.0 | 0.0 | 0.0 |
| 241.6 | B1 | 0.0 | 0.0 | 0.0 | 0.0 | 0.0 | 0.0 |
| 248.9 | A1 | 0.1 | 0.1 | 3.1 | 0.0 | 0.0 | 0.0 |
| 253.6 | E | 0.0 | 0.0 | 0.0 | 0.3 | 0.3 | 0.0 |

The polar modes' values are for transverse waves, and a geometry that makes a longitudinal or an oblique wave would shift them.

The Raman tensors are static ones, which hold for a laser well below the crystal's electronic transitions. On its k-mesh, r²SCAN+rVV10 gives 0.78 eV for both the gap and the smallest direct gap. The r²SCAN run for the field gives a gap of 0.80 eV on its own mesh. The laser's 2.33 eV is above every gap calculated here, so the crystal is likely to absorb the light and scatter it resonantly.

These gaps are only a guide to where absorption starts, since semilocal functionals tend to make gaps too small, a k-mesh can miss the band edges, and excitons are left out. The modes' frequencies and symmetries don't depend on the laser, but the strengths are those of scattering far from resonance, and a spectrum measured with this laser may have different ones.

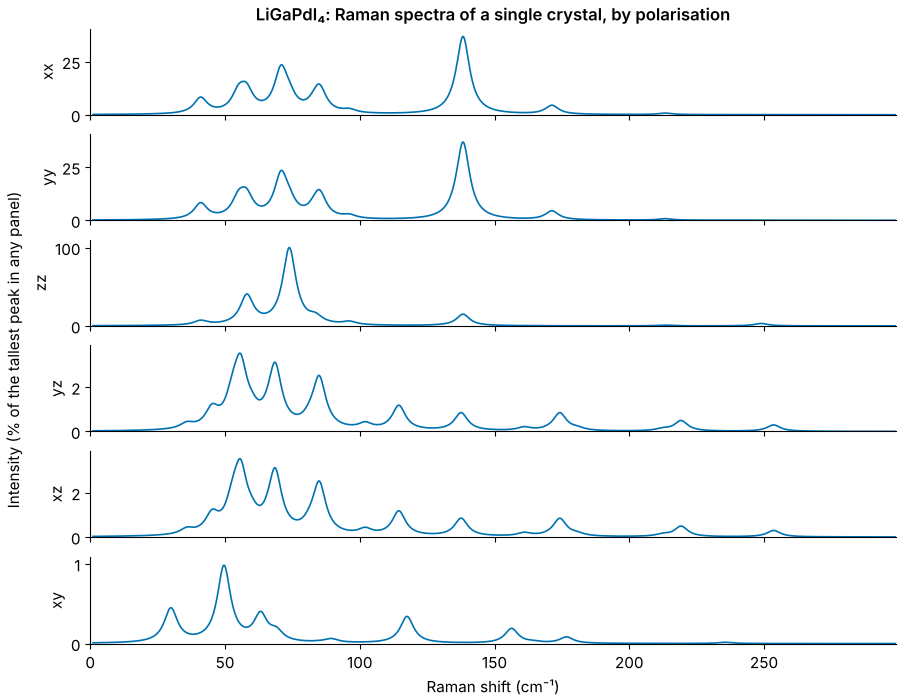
The Raman spectra of a single crystal of polymorph S1 of LiGaPdI4 at 532 nm and 300 K, with resonance left out. Each panel's two letters are the Cartesian axes along which the incoming and the scattered light are polarised, and each has its own scale. Lines are drawn 6 cm⁻¹ wide.
